# Compression and biaxial strain: La2GaCu10Si5Sb6, polymorph F1

La2GaCu10Si5Sb6 is treated as an alloy, with no charges.

## Compression and biaxial strain of La2GaCu10Si5Sb6, polymorph F1

The elastic constants hold for small strains. These calculations go further, to see how the crystal stiffens under pressure, which of its bonds give way, and what it would cost to hold it to a substrate.

The values are for this polymorph's structure F1-1.

### The set-up

The settings and the unstrained structure are those of the elastic constants: VASP with plane waves up to 600 eV and r²SCAN+rVV10, in a cell of 24 atoms with a 11×7×3 k-mesh. In this calculation the cell at rest has no gap, so every cell's levels are filled by linear tetrahedra, whether or not its distortion opens one. There is no spin polarisation or spin–orbit coupling. Normal stresses first have the finite basis's offset taken off, which the strained cells put at 0.511 GPa, with tension positive, times the unstrained volume over the cell's own. The unstrained cell keeps a stress of -0.008 -0.009 0.006 0.000 -0.004 0.000 GPa, with tension positive and in the order xx, yy, zz, yz, xz, xy. All pressures, stresses and energies here are counted from the unstrained cell's. A relaxation starts from a guess in the open learned potential PET-OMat, as far as that stays near the start, and DFT takes it to forces under 10 meV/Å, or 20 after eight points. One that doesn't get there may end by repeating its best geometry. For each point the listings have VASP's last cycle, its energy in eV and its stress, and then the largest force. The stress is in kbar, in the order xx, yy, zz, xy, yz, zx, and is positive in compression, so a tenth of the mean of the first three is a pressure in GPa. The unstrained cell's last point was:

```
DAV:  14    -0.374963596132E+03   -0.39327E-08   -0.11130E-07 22350   0.542E-03
   1 F= -.37496360E+03 E0= -.37496360E+03  d E =0.000000E+00
  in kB      -5.03128    -5.01724    -5.16927    -0.00000     0.00000     0.03581
```

### Under pressure

At each pressure the cell and the atoms relax to the least enthalpy, E + PV. The cell keeps its atoms and whatever symmetry it has, so a transition that needs a larger or less symmetric one would not show. Space groups are those found within 0.01 Å.

At a target of 1.00 GPa the points were:

```
point 1
DAV:  56    -0.374949304836E+03   -0.77843E-06   -0.29551E-06 28245   0.218E-02
   1 F= -.37494930E+03 E0= -.37494930E+03  d E =0.000000E+00
  in kB       4.72949     4.45525     4.61370     0.00000     0.00000     0.08540
  largest force 19.8 meV/Å
point 2
DAV:  11    -0.374949274131E+03   -0.13486E-06   -0.49188E-06 33900   0.346E-02
   1 F= -.37494927E+03 E0= -.37494927E+03  d E =0.000000E+00
  in kB       4.92562     5.05244     4.76651     0.00000     0.00000     0.00834
  largest force 16.4 meV/Å
point 3
DAV:  10    -0.374949054545E+03   -0.32429E-07   -0.28650E-06 28695   0.273E-02
   1 F= -.37494905E+03 E0= -.37494905E+03  d E =0.000000E+00
  in kB       5.12015     5.18841     4.99616     0.00000     0.00000     0.02570
  largest force 5.1 meV/Å
```

The last point's cell, positions and forces are:

```
  volume of cell :      430.55
      direct lattice vectors                 reciprocal lattice vectors
    -0.000000000 -4.124621977 -0.000000000     0.087047406 -0.242446461  0.007058679
     5.743897275  2.062310989  0.001224174     0.174094812 -0.000000000  0.014117359
    -1.473635869  0.000000000 18.172830141    -0.000011728 -0.000000000  0.055026251

 POSITION                                       TOTAL-FORCE (eV/Angst)
 -----------------------------------------------------------------------------------
      3.70900     -2.06231      6.99085         0.000023     -0.000000     -0.000383
      0.38252      0.00000      6.87019         0.000845     -0.000000     -0.000241
      4.06553     -0.00000     17.41100        -0.000833     -0.000000     -0.000402
      0.48185     -2.06231      8.31340        -0.000562      0.000000      0.001245
      3.80923      0.00000      8.45482         0.000374     -0.000000     -0.000762
      3.33034      0.00000     10.86967        -0.000692      0.000000      0.001409
     -0.55300     -2.06231     12.62057        -0.000522     -0.000000     -0.001073
      1.34699      0.00000      9.17094         0.000304     -0.000000     -0.000347
      1.62770     -2.06231      0.64973         0.001871      0.000000     -0.000006
     -0.63999      0.00000     16.88176         0.001801     -0.000000     -0.000422
      4.47906     -0.00000     15.15479         0.003047      0.000000     -0.000157
      2.85785     -0.00000      6.15434        -0.000122      0.000000      0.001071
      1.36850     -2.06231      5.97194        -0.000319      0.000000      0.000970
      2.82075     -2.06231      9.35649         0.000444     -0.000000     -0.000616
      0.84301      0.00000      4.50808        -0.000789      0.000000      0.000907
      2.83867     -0.00000     13.43855         0.000794     -0.000000     -0.000777
      4.75889     -0.00000      4.30768         0.000700      0.000000      0.001285
      1.91229     -2.06231     11.93531        -0.000462     -0.000000     -0.002076
     -0.00703      0.00000     14.27522        -0.000845     -0.000000     -0.000416
      1.97684     -2.06231      3.23851        -0.000355      0.000000      0.000669
     -0.64568      0.00000     10.89132         0.002087      0.000000      0.001176
      3.07966     -0.00000      0.18790        -0.000966      0.000000      0.000500
      5.15946     -2.06231      1.73733        -0.005095      0.000000      0.000410
      2.11555     -2.06231     15.79077        -0.000729     -0.000000     -0.001963
 -----------------------------------------------------------------------------------
    total drift:                                0.005433     -0.000294     -0.001247
```

At a target of 2.00 GPa the points were:

```
point 1
DAV:  63    -0.374908331698E+03   -0.41378E-05   -0.48998E-05 41955   0.863E-02
   1 F= -.37490833E+03 E0= -.37490833E+03  d E =0.000000E+00
  in kB      15.21796    14.60393    15.07235     0.00000     0.00000     0.27409
  largest force 41.3 meV/Å
point 2
DAV:  74    -0.374908383139E+03   -0.10940E-06   -0.97897E-06 45090   0.267E-02
   1 F= -.37490838E+03 E0= -.37490838E+03  d E =0.000000E+00
  in kB      14.69259    14.12726    14.56848     0.00000     0.00000     0.27960
  largest force 33.0 meV/Å
point 3
DAV:  11    -0.374908516136E+03   -0.54455E-06   -0.61576E-06 35775   0.288E-02
   1 F= -.37490852E+03 E0= -.37490852E+03  d E =0.000000E+00
  in kB      15.01289    15.00837    15.02563     0.00000     0.00000     0.02247
  largest force 23.2 meV/Å
point 4
DAV:  10    -0.374908786820E+03   -0.50150E-07   -0.78635E-06 39615   0.378E-02
   1 F= -.37490879E+03 E0= -.37490879E+03  d E =0.000000E+00
  in kB      14.77889    14.77837    14.59825    -0.00000    -0.00000    -0.02358
  largest force 9.5 meV/Å
```

The last point's cell, positions and forces are:

```
  volume of cell :      426.27
      direct lattice vectors                 reciprocal lattice vectors
     0.000000018 -4.112930993  0.000000001     0.087366260 -0.243135613  0.007079992
     5.722916669  2.056465522  0.001437556     0.174732518  0.000000001  0.014159984
    -1.467562955  0.000000000 18.109552780    -0.000013870  0.000000000  0.055218351

 POSITION                                       TOTAL-FORCE (eV/Angst)
 -----------------------------------------------------------------------------------
      3.69494     -2.05647      6.96248        -0.000128     -0.000000     -0.000710
      0.38176      0.00000      6.84401         0.001626      0.000000     -0.000144
      4.05151      0.00000     17.35323        -0.003100     -0.000000     -0.000711
      0.47938     -2.05647      8.28405         0.000570      0.000000      0.002376
      3.79330      0.00000      8.42301         0.000886      0.000000     -0.000218
      3.31469      0.00000     10.83456         0.002393      0.000000     -0.000023
     -0.55504     -2.05647     12.57761         0.000953      0.000000     -0.000469
      1.34171      0.00000      9.14156         0.001098      0.000000     -0.000584
      1.62418     -2.05647      0.65038        -0.000013      0.000000      0.000243
     -0.63080      0.00000     16.82285        -0.001089     -0.000000      0.000236
      4.46462      0.00000     15.10372         0.003167      0.000000      0.002236
      2.84686      0.00000      6.12654         0.000561      0.000000      0.000961
      1.36268     -2.05647      5.94688         0.000887      0.000000      0.001009
      2.80949     -2.05647      9.32371        -0.000240     -0.000000     -0.000690
      0.84065      0.00000      4.48602        -0.001209     -0.000000     -0.000442
      2.82316      0.00000     13.39797         0.003001      0.000000      0.000233
      4.73771      0.00000      4.29023        -0.000131      0.000000      0.002659
      1.90339     -2.05647     11.89446         0.003204      0.000000     -0.002334
     -0.00587      0.00000     14.22270        -0.004355     -0.000000      0.002434
      1.98397     -2.05647      3.22912        -0.002464     -0.000000     -0.000210
     -0.64352      0.00000     10.85179         0.003881      0.000000      0.000829
      3.06974      0.00000      0.19467        -0.005048     -0.000000      0.000092
      5.14494     -2.05647      1.73127        -0.009526     -0.000000      0.000168
      2.10603     -2.05647     15.74169         0.005077      0.000000     -0.006940
 -----------------------------------------------------------------------------------
    total drift:                               -0.001096      0.000111      0.002711
```

At a target of 4.00 GPa the points were:

```
point 1
DAV:  46    -0.374762400611E+03   -0.11710E-05   -0.30118E-06 34260   0.197E-02
   1 F= -.37476240E+03 E0= -.37476240E+03  d E =0.000000E+00
  in kB      34.85184    34.49315    34.57062     0.00000     0.00000     0.47173
  largest force 59.2 meV/Å
point 2
DAV:  11    -0.374765559138E+03   -0.56158E-06   -0.10406E-05 40290   0.451E-02
   1 F= -.37476556E+03 E0= -.37476556E+03  d E =0.000000E+00
  in kB      34.23706    34.43081    34.35790     0.00000     0.00000    -0.02515
  largest force 26.9 meV/Å
point 3
DAV:  10    -0.374762351136E+03   -0.30632E-06   -0.49361E-06 34425   0.305E-02
   1 F= -.37476235E+03 E0= -.37476235E+03  d E =0.000000E+00
  in kB      34.85157    34.81893    34.63802     0.00000     0.00000     0.00438
  largest force 10.1 meV/Å
point 4
DAV:   8    -0.374762560324E+03   -0.10723E-05   -0.11935E-05 50025   0.379E-02
   1 F= -.37476256E+03 E0= -.37476256E+03  d E =0.000000E+00
  in kB      34.87368    34.81046    34.66219     0.00000     0.00000     0.02056
  largest force 5.6 meV/Å
```

The last point's cell, positions and forces are:

```
  volume of cell :      418.43
      direct lattice vectors                 reciprocal lattice vectors
    -0.000000000 -4.090654656 -0.000000000     0.087936234 -0.244459649  0.007139785
     5.685888324  2.045327328  0.000615482     0.175872468 -0.000000000  0.014279571
    -1.460638644  0.000000000 17.989765189    -0.000006017 -0.000000000  0.055586674

 POSITION                                       TOTAL-FORCE (eV/Angst)
 -----------------------------------------------------------------------------------
      3.66891     -2.04533      6.90740         0.000276      0.000000      0.000365
      0.37869      0.00000      6.79468         0.000106     -0.000000     -0.000093
      4.01870      0.00000     17.24191         0.002336      0.000000      0.000636
      0.47375     -2.04533      8.22937         0.000230     -0.000000     -0.001242
      3.76468      0.00000      8.36221         0.000045     -0.000000     -0.000013
      3.28727     -0.00000     10.76682         0.000658      0.000000      0.000034
     -0.55918     -2.04533     12.49633         0.001198      0.000000      0.000084
      1.33186      0.00000      9.08492         0.000071      0.000000      0.000818
      1.61472     -2.04533      0.64858         0.000127      0.000000      0.000715
     -0.61913      0.00000     16.71360        -0.000313     -0.000000     -0.000437
      4.43827      0.00000     15.00691        -0.000025      0.000000      0.000261
      2.82525      0.00000      6.07423         0.000440      0.000000      0.000511
      1.35038     -2.04533      5.89991        -0.000052     -0.000000     -0.000164
      2.78856     -2.04533      9.26063        -0.000088      0.000000      0.000691
      0.83362      0.00000      4.44436        -0.000066     -0.000000     -0.000257
      2.79542      0.00000     13.31915        -0.001264      0.000000      0.000453
      4.69907      0.00000      4.25584        -0.002175      0.000000      0.001134
      1.88615     -2.04533     11.81674         0.005562      0.000000     -0.000029
     -0.00607      0.00000     14.12490        -0.000982      0.000000      0.001164
      1.99337     -2.04533      3.20936        -0.004320     -0.000000     -0.001784
     -0.64036      0.00000     10.77643         0.001090      0.000000      0.000946
      3.05079     -0.00000      0.20821        -0.003472     -0.000000     -0.003210
      5.11675     -2.04533      1.71832         0.000480     -0.000000     -0.000501
      2.08795     -2.04533     15.64557         0.000139     -0.000000     -0.000083
 -----------------------------------------------------------------------------------
    total drift:                                0.004763      0.000680      0.012196
```

At a target of 7.00 GPa the points were:

```
point 1
DAV:   5    -0.374407616449E+03   -0.75094E-06   -0.11187E-05 27885   0.351E-02
   1 F= -.37440762E+03 E0= -.37440762E+03  d E =0.000000E+00
  in kB      64.31504    63.49588    64.29890     0.00000     0.00000     0.95805
  largest force 81.4 meV/Å
point 2
DAV:  90    -0.374407660170E+03   -0.56551E-06   -0.10541E-05 52335   0.307E-02
   1 F= -.37440766E+03 E0= -.37440766E+03  d E =0.000000E+00
  in kB      62.99529    62.18025    62.96124     0.00000     0.00000     0.98861
  largest force 81.1 meV/Å
point 3
DAV:  13    -0.374390870312E+03   -0.11960E-05   -0.59771E-06 35040   0.298E-02
   1 F= -.37439087E+03 E0= -.37439087E+03  d E =0.000000E+00
  in kB      65.40895    66.00410    65.74288    -0.00000    -0.00000    -0.02955
  largest force 44.2 meV/Å
point 4
DAV:  11    -0.374399631782E+03    0.25608E-06   -0.47218E-06 34650   0.260E-02
   1 F= -.37439963E+03 E0= -.37439963E+03  d E =0.000000E+00
  in kB      65.55354    65.45013    65.16066     0.00000    -0.00000    -0.12315
  largest force 14.1 meV/Å
point 5
DAV:  11    -0.374411849822E+03    0.20833E-06   -0.19765E-06 28065   0.215E-02
   1 F= -.37441185E+03 E0= -.37441185E+03  d E =0.000000E+00
  in kB      64.70408    64.73064    64.63263    -0.00000     0.00000     0.08771
  largest force 4.4 meV/Å
```

The last point's cell, positions and forces are:

```
  volume of cell :      408.12
      direct lattice vectors                 reciprocal lattice vectors
     0.000000018 -4.060554702  0.000000001     0.088703759 -0.246271771  0.007211663
     5.636732972  2.030277376  0.000083202     0.177407517  0.000000001  0.014423325
    -1.449677876  0.000000000 17.831099836    -0.000000828  0.000000000  0.056081723

 POSITION                                       TOTAL-FORCE (eV/Angst)
 -----------------------------------------------------------------------------------
      3.63553     -2.03028      6.83535        -0.000126     -0.000000     -0.000094
      0.37470      0.00000      6.72989        -0.000949     -0.000000     -0.000982
      3.98140      0.00000     17.09367         0.004044      0.000000      0.001723
      0.46562     -2.03028      8.15760        -0.000713     -0.000000     -0.002292
      3.72689      0.00000      8.28304        -0.000030     -0.000000     -0.000082
      3.24891      0.00000     10.67698         0.000124      0.000000     -0.000363
     -0.56750     -2.03028     12.38879         0.001152      0.000000      0.000524
      1.31718      0.00000      9.01088        -0.001100     -0.000000      0.000754
      1.60643     -2.03028      0.64548        -0.000886     -0.000000      0.000425
     -0.59816      0.00000     16.56882        -0.002611     -0.000000      0.000065
      4.40135      0.00000     14.87630        -0.002907     -0.000000      0.000013
      2.79802      0.00000      6.00612         0.000092      0.000000      0.001377
      1.33502     -2.03028      5.83984         0.000002     -0.000000     -0.000971
      2.76003     -2.03028      9.17672         0.000744      0.000000     -0.000130
      0.82677      0.00000      4.39122         0.001282      0.000000     -0.000698
      2.75501      0.00000     13.21249        -0.002516     -0.000000     -0.000742
      4.65024      0.00000      4.20881        -0.000913     -0.000000      0.002168
      1.86070     -2.03028     11.71239         0.002826      0.000000      0.000722
     -0.00591      0.00000     13.99526        -0.001251     -0.000000      0.002978
      2.00678     -2.03028      3.18381         0.002104      0.000000     -0.000639
     -0.63897      0.00000     10.67796        -0.001967     -0.000000      0.000542
      3.03074      0.00000      0.22825         0.002083      0.000000     -0.003469
      5.08609     -2.03028      1.70130         0.001044      0.000000     -0.000757
      2.06559     -2.03028     15.52047         0.000474      0.000000     -0.000071
 -----------------------------------------------------------------------------------
    total drift:                               -0.001658      0.000463      0.003661
```

Together, the points are:

| pressure (GPa) | volume (Å³/atom) | energy (meV/atom) | a, b, c (Å) | space group | Cu–Cu (Å) | Cu–Ga (Å) | Cu–Sb (Å) | Cu–Si (Å) | Ga–Sb (Å) | La–Sb (Å) | La–Si (Å) | Sb–Sb (Å) | Sb–Si (Å) | Si–Si (Å) |
| --- | --- | --- | --- | --- | --- | --- | --- | --- | --- | --- | --- | --- | --- | --- |
| 0.000 | 18.131 | 0.00 | 11.5318, 4.1376, 18.2995 | Cm | 2.6038 | 2.4996 | 2.6933 | 2.4550 | 2.7223 | 3.4052 | 3.2787 | 3.1412 | 2.6462 | 2.4976 |
| 1.023 | 17.939 | 0.61 | 11.4878, 4.1246, 18.2325 | Cm | 2.5945 | 2.4932 | 2.6843 | 2.4485 | 2.7150 | 3.3940 | 3.2653 | 3.1485 | 2.6365 | 2.4902 |
| 1.990 | 17.761 | 2.28 | 11.4458, 4.1129, 18.1689 | Cm | 2.5859 | 2.4870 | 2.6757 | 2.4421 | 2.7084 | 3.3835 | 3.2533 | 3.1526 | 2.6275 | 2.4831 |
| 4.006 | 17.434 | 8.38 | 11.3718, 4.0907, 18.0490 | Cm | 2.5701 | 2.4755 | 2.6600 | 2.4302 | 2.6958 | 3.3639 | 3.2293 | 3.1584 | 2.6100 | 2.4701 |
| 7.010 | 17.005 | 22.99 | 11.2735, 4.0606, 17.8899 | Cm | 2.5488 | 2.4601 | 2.6393 | 2.4141 | 2.6781 | 3.3377 | 3.1981 | 3.1639 | 2.5873 | 2.4525 |

By 7.01 GPa the crystal's lengths have changed by -2.11% on average, and its mean bond lengths by -2.11% for Cu–Cu, -1.58% for Cu–Ga, -2.01% for Cu–Sb, -1.66% for Cu–Si, -1.62% for Ga–Sb, -1.98% for La–Sb, -2.46% for La–Si, +0.72% for Sb–Sb, -2.23% for Sb–Si and -1.81% for Si–Si. The columns of bonds follow the same pairs of atoms at every pressure, those that at rest are within 1.2 times an atom's nearest distance and under 1 Å longer than the sum of the covalent radii.

The Birch–Murnaghan equation of third order is P = (3K/2)(x⁷ − x⁵)[1 + (3/4)(K′ − 4)(x² − 1)], with x = (V₀/V)^(1/3). With V₀ held at 18.131 Å³/atom, a fit to 5 points gives K = 91.9 ± 0.7 GPa and K′ = 5.42 ± 0.27, where the error bars are the standard errors of the fit. It returns the pressures 0.000 1.005 2.003 4.004 7.010 GPa, and misses none by more than 0.018. The same equation fitted to the energies, with V₀ free, gives V₀ = 18.133 Å³/atom, K = 92.0 GPa and K′ = 5.18. A single crystal under pressure has the same stress everywhere, so K should equal Reuss's bound from the elastic tensor, which is 90.3 GPa.

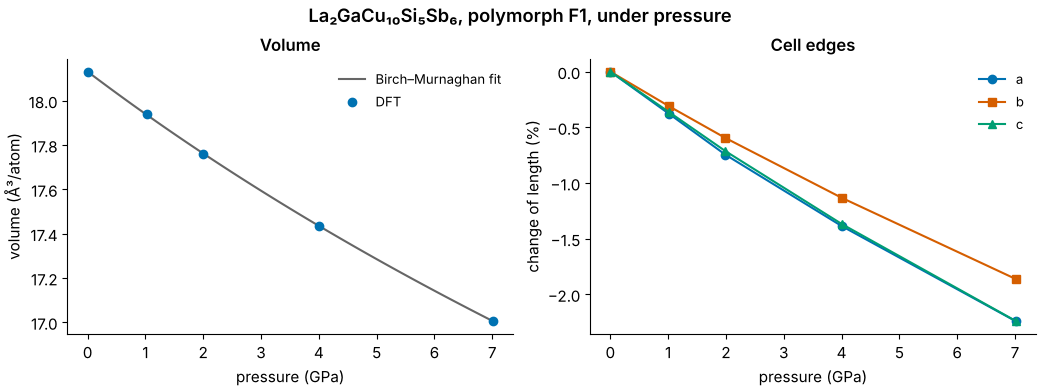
The volume of polymorph F1 against pressure (left), and the change in its cell's edges (right). That is the conventional Cm cell of these runs, whose a, b and c at rest are 11.53, 4.14 and 18.30 Å. At 7.01 GPa the volume is 6.2% smaller than at rest.

### As a strained film

The (0 0 1) planes are the lattice's most widely spaced, with the normal (0.00, 0.00, 1.00), and are the one orientation tried for a film. That plane is stretched or squeezed equally in all directions, as a substrate would hold it, with a positive misfit for a stretch, while the atoms, the thickness and the tilt of the cell's third axis relax. The cell is bulk crystal, with no surface or interface.

At a misfit of -3.0% the points were:

```
point 1
DAV:  51    -0.374524528064E+03   -0.93905E-06   -0.45646E-06 33540   0.253E-02
   1 F= -.37452453E+03 E0= -.37452453E+03  d E =0.000000E+00
  in kB      40.54676    47.53135    -7.32115    -0.00000    -0.00000     2.19637
  largest force 148.0 meV/Å
point 2
DAV:  17    -0.374534669775E+03   -0.47309E-06   -0.50256E-06 32790   0.288E-02
   1 F= -.37453467E+03 E0= -.37453467E+03  d E =0.000000E+00
  in kB      43.88151    50.27316    -3.59563    -0.00000    -0.00000    -0.08472
  largest force 36.3 meV/Å
point 3
DAV:  12    -0.374535509980E+03   -0.32011E-06   -0.36143E-06 31080   0.229E-02
   1 F= -.37453551E+03 E0= -.37453551E+03  d E =0.000000E+00
  in kB      43.00286    49.69343    -4.55779    -0.00000    -0.00000     0.21657
  largest force 14.5 meV/Å
point 4
DAV:  12    -0.374535713202E+03   -0.33668E-06   -0.46928E-06 32625   0.321E-02
   1 F= -.37453571E+03 E0= -.37453571E+03  d E =0.000000E+00
  in kB      42.05753    48.98497    -5.54336    -0.00000    -0.00000     0.18790
  largest force 9.1 meV/Å
```

The last point's cell, positions and forces are:

```
  volume of cell :      422.53
      direct lattice vectors                 reciprocal lattice vectors
     0.000000018 -4.013445100  0.000000001     0.089383815 -0.249162496  0.006633644
     5.592923165  2.006722575  0.012541850     0.178767627  0.000000001  0.013267289
    -1.396756614  0.000000000 18.820338741    -0.000119131  0.000000000  0.053125165

 POSITION                                       TOTAL-FORCE (eV/Angst)
 -----------------------------------------------------------------------------------
      3.62162     -2.00672      7.24614        -0.000325     -0.000000     -0.001152
      0.40340      0.00000      7.09803        -0.001363     -0.000000     -0.000322
      4.05455      0.00000     18.06795        -0.000227     -0.000000     -0.001927
      0.46966     -2.00672      8.57181        -0.002028     -0.000000      0.000406
      3.69197      0.00000      8.72523         0.002374      0.000000     -0.001316
      3.24868      0.00000     11.23756         0.002166      0.000000     -0.002218
     -0.55478     -2.00672     13.03461         0.004206      0.000000     -0.000496
      1.31212      0.00000      9.47362         0.001520      0.000000     -0.000195
      1.58581     -2.00672      0.77947        -0.001728     -0.000000     -0.000286
     -0.51534      0.00000     17.42111        -0.000351     -0.000000     -0.000211
      4.39180      0.00000     15.76557         0.001173      0.000000      0.003270
      2.80218      0.00000      6.34707        -0.000352     -0.000000      0.002029
      1.33994     -2.00672      6.17061        -0.000638     -0.000000     -0.000931
      2.76164     -2.00672      9.67829         0.001479      0.000000      0.000124
      0.81297      0.00000      4.67384        -0.000895     -0.000000     -0.001251
      2.76779      0.00000     14.00655         0.000574      0.000000      0.002837
      4.59090      0.00000      4.44036         0.000962      0.000000      0.002502
      1.91075     -2.00672     12.37466         0.005965      0.000000     -0.002083
      0.02329      0.00000     14.78191        -0.008627     -0.000000      0.002954
      1.94871     -2.00672      3.37169        -0.000911     -0.000000      0.003374
     -0.58482      0.00000     11.24191         0.000428      0.000000      0.001002
      3.01426      0.00000      0.20136        -0.000902     -0.000000     -0.002926
      5.03692     -2.00672      1.82444        -0.000739     -0.000000     -0.001065
      2.09204     -2.00672     16.44898        -0.001762     -0.000000     -0.002120
 -----------------------------------------------------------------------------------
    total drift:                               -0.011154     -0.000135     -0.001427
```

At a misfit of -1.5% the points were:

```
point 1
DAV:  45    -0.374847302275E+03   -0.52452E-06   -0.15924E-06 29415   0.241E-02
   1 F= -.37484730E+03 E0= -.37484730E+03  d E =0.000000E+00
  in kB      18.11485    20.38165    -7.96462    -0.00000    -0.00000     0.37829
  largest force 152.0 meV/Å
point 2
DAV:  16    -0.374853402950E+03   -0.28357E-06   -0.74740E-06 37215   0.360E-02
   1 F= -.37485340E+03 E0= -.37485340E+03  d E =0.000000E+00
  in kB      21.41381    22.89573    -4.94822    -0.00000    -0.00000    -0.16419
  largest force 32.8 meV/Å
point 3
DAV:  10    -0.374853828908E+03    0.20800E-06   -0.39044E-06 29415   0.337E-02
   1 F= -.37485383E+03 E0= -.37485383E+03  d E =0.000000E+00
  in kB      21.37979    22.54002    -5.22137    -0.00000    -0.00000     0.01878
  largest force 6.8 meV/Å
```

The last point's cell, positions and forces are:

```
  volume of cell :      427.68
      direct lattice vectors                 reciprocal lattice vectors
     0.000000018 -4.075508700  0.000000001     0.088030997 -0.245368142  0.006882719
     5.679412137  2.037754375  0.005185463     0.176061993  0.000000001  0.013765438
    -1.444544937 -0.000000000 18.475943590    -0.000049414  0.000000000  0.054120571

 POSITION                                       TOTAL-FORCE (eV/Angst)
 -----------------------------------------------------------------------------------
      3.67117     -2.03775      7.11789        -0.000523     -0.000000      0.000376
      0.39301      0.00000      6.98002         0.000036      0.000000     -0.000448
      4.05057      0.00000     17.70894         0.002860      0.000000      0.000335
      0.47963     -2.03775      8.43549         0.000416      0.000000     -0.000204
      3.76129      0.00000      8.58897        -0.000430     -0.000000      0.000232
      3.30290      0.00000     11.04786         0.000001      0.000000      0.000992
     -0.54748     -2.03775     12.82408        -0.002764     -0.000000      0.001922
      1.33457      0.00000      9.31657        -0.001005     -0.000000      0.000487
      1.60113     -2.03775      0.70357        -0.000375     -0.000000     -0.000517
     -0.59592      0.00000     17.13525        -0.001370     -0.000000     -0.002382
      4.43296      0.00000     15.43001        -0.003198     -0.000000     -0.002565
      2.83315      0.00000      6.25169         0.000495      0.000000     -0.000791
      1.35737     -2.03775      6.06810        -0.000074     -0.000000     -0.000785
      2.79698     -2.03775      9.51251         0.001775      0.000000      0.000090
      0.82611      0.00000      4.58758         0.000350      0.000000      0.000797
      2.80830      0.00000     13.68527         0.001744      0.000000     -0.000351
      4.68565      0.00000      4.37704        -0.001682     -0.000000     -0.005316
      1.90948     -2.03775     12.12980        -0.002744     -0.000000     -0.003928
      0.00234      0.00000     14.51079         0.001888      0.000000      0.000054
      1.95974     -2.03775      3.29978        -0.000222     -0.000000     -0.004518
     -0.61619      0.00000     11.06118         0.001359      0.000000      0.003418
      3.04574      0.00000      0.18620         0.002938      0.000000      0.005524
      5.10291     -2.03775      1.77466         0.002045      0.000000      0.000965
      2.09729     -2.03775     16.08406        -0.001521     -0.000000      0.006614
 -----------------------------------------------------------------------------------
    total drift:                                0.001469      0.001051     -0.011859
```

At a misfit of +1.5% the points were:

```
point 1
DAV:  89    -0.374858392052E+03    0.30192E-06   -0.77938E-07 28065   0.150E-02
   1 F= -.37485839E+03 E0= -.37485839E+03  d E =0.000000E+00
  in kB     -27.32393   -28.06432    -1.13835     0.00000     0.00000     0.27776
  largest force 69.0 meV/Å
point 2
DAV:  15    -0.374861301969E+03    0.32768E-06   -0.55306E-06 35145   0.283E-02
   1 F= -.37486130E+03 E0= -.37486130E+03  d E =0.000000E+00
  in kB     -29.76396   -30.71487    -6.37994     0.00000     0.00000    -0.21187
  largest force 23.9 meV/Å
point 3
DAV:  12    -0.374861849528E+03   -0.30501E-07   -0.10198E-05 39090   0.415E-02
   1 F= -.37486185E+03 E0= -.37486185E+03  d E =0.000000E+00
  in kB     -29.24136   -30.53755    -5.56639     0.00000     0.00000     0.04353
  largest force 11.2 meV/Å
point 4
DAV:  10    -0.374861891204E+03   -0.10543E-05   -0.11185E-05 41355   0.321E-02
   1 F= -.37486189E+03 E0= -.37486189E+03  d E =0.000000E+00
  in kB     -29.42549   -30.46098    -5.12209     0.00000     0.00000     0.02106
  largest force 5.2 meV/Å
```

The last point's cell, positions and forces are:

```
  volume of cell :      443.36
      direct lattice vectors                 reciprocal lattice vectors
     0.000000018 -4.199635900  0.000000002     0.085441840 -0.238115880  0.007209131
     5.852388205  2.099817975 -0.005383964     0.170883679  0.000000001  0.014418261
    -1.522145187  0.000000000 18.040301028     0.000050999  0.000000000  0.055435751

 POSITION                                       TOTAL-FORCE (eV/Angst)
 -----------------------------------------------------------------------------------
      3.77294     -2.09982      6.93779         0.002627      0.000000     -0.000549
      0.36963      0.00000      6.83108         0.001034      0.000000      0.000662
      4.10157      0.00000     17.27482        -0.001001     -0.000000     -0.003883
      0.48973     -2.09982      8.26781        -0.001421     -0.000000      0.001409
      3.89209      0.00000      8.39882        -0.001382     -0.000000      0.000446
      3.39270      0.00000     10.77920         0.000664      0.000000     -0.000493
     -0.55322     -2.09982     12.52436         0.000728      0.000000      0.000125
      1.37209      0.00000      9.09885        -0.000727     -0.000000      0.001163
      1.65600     -2.09982      0.60264        -0.001901     -0.000000      0.000854
     -0.71970      0.00000     16.77797        -0.000906     -0.000000     -0.001200
      4.55411      0.00000     15.02585         0.000086      0.000000      0.000207
      2.90187      0.00000      6.13132        -0.000429     -0.000000      0.000554
      1.38723     -2.09982      5.94033        -0.001819     -0.000000     -0.000469
      2.87165     -2.09982      9.28834         0.000577      0.000000      0.001238
      0.86325      0.00000      4.48754        -0.000714     -0.000000      0.001188
      2.90534      0.00000     13.31015         0.000318      0.000000     -0.003533
      4.87516      0.00000      4.28476         0.004229      0.000000     -0.001876
      1.94027     -2.09982     11.85650         0.000738      0.000000      0.000197
     -0.02861      0.00000     14.17974         0.000865      0.000000     -0.000804
      1.96253     -2.09982      3.20223        -0.000151     -0.000000      0.000143
     -0.66969      0.00000     10.82380        -0.000641     -0.000000      0.000435
      3.12475      0.00000      0.16461         0.003325      0.000000      0.004059
      5.23030     -2.09982      1.71464        -0.002647     -0.000000      0.002154
      2.14675     -2.09982     15.62998        -0.001452     -0.000000     -0.002029
 -----------------------------------------------------------------------------------
    total drift:                               -0.008199     -0.000060      0.003879
```

The stress that the unstrained cell keeps does work on any strain, which would favour one sign. So the strain energy is the energy less V₀ σ₀:ε, where ε is the whole strain of the relaxed cell. Together, the points are:

| misfit (%) | energy (meV/atom) | strain energy (meV/atom) | from the elastic tensor (meV/atom) | mean tension in the plane (GPa) | strain along the normal (%) | space group |
| --- | --- | --- | --- | --- | --- | --- |
| -3.0 | 17.83 | 17.75 | 17.65 | -5.070 | 3.20 | Cm |
| -1.5 | 4.57 | 4.54 | 4.41 | -2.707 | 1.30 | Cm |
| 0.0 | 0.00 | 0.00 | 0.00 | 0.000 | 0.00 | Cm |
| 1.5 | 4.24 | 4.27 | 4.41 | 2.501 | -1.10 | Cm |

The elastic tensor gives this plane a biaxial modulus M of 173.3 GPa, an energy of M e² per volume, and a strain along the normal of -0.84 e. The strain energies depart from that as the response stops being linear.

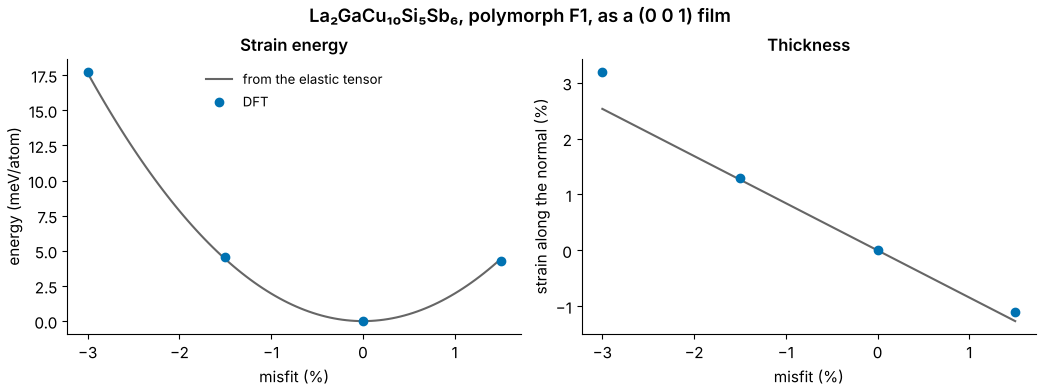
The strain energy of polymorph F1 when its (0 0 1) plane is stretched or squeezed equally in all directions (left), and its strain along the normal (right). The grey lines are what the elastic tensor predicts.

The relaxation at -1 GPa did not finish, and is left out.

The relaxation at a misfit of +3% did not finish, and is left out.

### How far to trust it

The error bars are those of the fits, and leave out the functional's error and the effect of temperature. These runs follow this polymorph alone, in its own cell and symmetry, so they would miss most transitions.
